# Bound pairs of defects: KRbNb3TlO9, polymorph F2

The nominal charges in KRbNb3TlO9 are K +1, Rb +1, Nb +5, Tl +1 and O -2.

Defects of opposite charge attract, and two antisites that undo each other can sit side by side. So the cheapest neutral exchanges or pairs of vacancies were put in one cell and relaxed, the first on its chosen site and the second on the nearest site of its kind. A vacancy near its own interstitial wasn't tried. Such a pair may heal, but where it doesn't it can be much cheaper than the two apart. Such a cell is neutral, but its dipole still meets its images. That is taken away as for two point charges, of the size that the two have when apart, in the static permittivity, and half of it joins the error bar, taken at their nominal charges if those are larger.

The supercell of 120 atoms, the settings of VASP's r²SCAN+rVV10, the formation energy and the crystal's chemical potentials are those of the native point defects. There the perfect cell's energy was −1881.3709 eV, and HSE06's band edges gave E_v = 1.771 eV and a gap of 1.82 eV.

## The Rb-on-Tl antisite with the Tl-on-Rb antisite

The two sites are 4.04 Å apart in the perfect crystal. VASP printed this energy after each step of the relaxation, in eV, and then these last iterations.

```
   1 F= -.18812280E+04 E0= -.18812280E+04  d E =-.926389E-23
   1 F= -.18811243E+04 E0= -.18811243E+04  d E =-.188112E+04
   2 F= -.18813307E+04 E0= -.18813307E+04  d E =-.188133E+04
   3 F= -.18813440E+04 E0= -.18813440E+04  d E =-.188134E+04
   4 F= -.18813584E+04 E0= -.18813584E+04  d E =-.188136E+04
   5 F= -.18813591E+04 E0= -.18813591E+04  d E =-.188136E+04
   6 F= -.18813609E+04 E0= -.18813609E+04  d E =-.188136E+04
   7 F= -.18813606E+04 E0= -.18813606E+04  d E =-.188136E+04
   8 F= -.18813612E+04 E0= -.18813612E+04  d E =-.188136E+04
   1 F= -.18813611E+04 E0= -.18813611E+04  d E =-.412976E-12

       N       E                     dE             d eps       ncg     rms          rms(c)
DAV:   1    -0.188139480882E+04   -0.18814E+04   -0.15858E+00  1095   0.275E+00    0.905E-01
DAV:   2    -0.188137538962E+04    0.19419E-01   -0.15045E-01  1290   0.104E+00    0.758E-01
DAV:   3    -0.188136493475E+04    0.10455E-01   -0.18285E-02  1230   0.409E-01    0.424E-01
DAV:   4    -0.188136114760E+04    0.37872E-02   -0.28582E-02  1365   0.441E-01    0.191E-01
DAV:   5    -0.188136119642E+04   -0.48815E-04   -0.71236E-03  1290   0.189E-01    0.203E-01
DAV:   6    -0.188136109411E+04    0.10230E-03   -0.22165E-03  1110   0.847E-02
   1 F= -.18813611E+04 E0= -.18813611E+04  d E =-.412976E-12

  free  energy   TOTEN  =     -1881.36109411 eV
  energy  without entropy=    -1881.36109411  energy(sigma->0) =    -1881.36109411
```

With the other k-point the same atoms gave this.

```
   1 F= -.18814543E+04 E0= -.18814543E+04  d E =-.316957E-26
```

Among the native defects, the two relaxed states gave these values.

| State | E_defect − E_perfect (eV) | Far atoms' constant (V) | E_corr (eV) | E_f against the pure elements, at E_F = 0 (eV) |
|---|---|---|---|---|
| Rb-on-Tl antisite at 0 | 37.077 | 0.000 | 0.000 | −2.10 |
| Tl-on-Rb antisite at 0 | −37.069 | 0.000 | 0.000 | 2.11 |

The pair's cell lies −1881.3611 − (−1881.3709) = 0.010 eV from the perfect one, and its largest force ended at 0.029 eV/Å. The relaxation and the second sampling of k took 13 min of wall time on 60 CPU cores. Far apart the two are cheapest at charges 0 and 0, where they cost (37.077) + (0.000) + (−37.069) + (0.000) = 0.009 eV, counting each one's difference and its correction. Their binding energy is 0.009 − (0.010) = 0.00 ± 0.01 eV, where a positive value means that they attract. The error bar covers the k-points, the corrections and the three relaxations, and leaves out strain between images and the functional. An exchange adds and removes nothing, so the pair costs 0.01 eV under any conditions.

## The K-on-Tl antisite with the Tl-on-K antisite

The two sites are 4.04 Å apart in the perfect crystal. VASP printed this energy after each step of the relaxation, in eV, and then these last iterations.

```
   1 F= -.18811641E+04 E0= -.18811641E+04  d E =-.338074E-20
   1 F= -.18810787E+04 E0= -.18810787E+04  d E =-.188108E+04
   2 F= -.18813142E+04 E0= -.18813142E+04  d E =-.188131E+04
   3 F= -.18813091E+04 E0= -.18813091E+04  d E =-.188131E+04
   4 F= -.18813345E+04 E0= -.18813345E+04  d E =-.188133E+04
   5 F= -.18813330E+04 E0= -.18813330E+04  d E =-.188133E+04
   6 F= -.18813352E+04 E0= -.18813352E+04  d E =-.188134E+04
   1 F= -.18813347E+04 E0= -.18813347E+04  d E =-.147131E-16

       N       E                     dE             d eps       ncg     rms          rms(c)
...
DAV:   2    -0.188138085134E+04    0.55138E-01   -0.41695E-01  1230   0.162E+00    0.113E+00
DAV:   3    -0.188134260791E+04    0.38243E-01   -0.61673E-02  1170   0.801E-01    0.570E-01
DAV:   4    -0.188133573300E+04    0.68749E-02   -0.10105E-01  1350   0.786E-01    0.371E-01
DAV:   5    -0.188133512268E+04    0.61033E-03   -0.20505E-02  1275   0.323E-01    0.378E-01
DAV:   6    -0.188133478737E+04    0.33531E-03   -0.88637E-03  1155   0.161E-01    0.163E-01
DAV:   7    -0.188133465708E+04    0.13029E-03   -0.52242E-04   615   0.860E-02
   1 F= -.18813347E+04 E0= -.18813347E+04  d E =-.147131E-16

  free  energy   TOTEN  =     -1881.33465708 eV
  energy  without entropy=    -1881.33465708  energy(sigma->0) =    -1881.33465708
```

With the other k-point the same atoms gave this.

```
   1 F= -.18814252E+04 E0= -.18814252E+04  d E =-.468217E-41
```

Among the native defects, the two relaxed states gave these values.

| State | E_defect − E_perfect (eV) | Far atoms' constant (V) | E_corr (eV) | E_f against the pure elements, at E_F = 0 (eV) |
|---|---|---|---|---|
| K-on-Tl antisite at 0 | 44.600 | 0.000 | 0.000 | −2.51 |
| Tl-on-K antisite at 0 | −44.568 | 0.000 | 0.000 | 2.54 |

The pair's cell lies −1881.3347 − (−1881.3709) = 0.036 eV from the perfect one, and its largest force ended at 0.046 eV/Å. The relaxation and the second sampling of k took 7 min of wall time on 60 CPU cores. Far apart the two are cheapest at charges 0 and 0, where they cost (44.600) + (0.000) + (−44.568) + (0.000) = 0.033 eV, counting each one's difference and its correction. Their binding energy is 0.033 − (0.036) = 0.00 ± 0.01 eV, where a positive value means that they attract. The error bar covers the k-points, the corrections and the three relaxations, and leaves out strain between images and the functional. An exchange adds and removes nothing, so the pair costs 0.04 eV under any conditions.

## The K-on-Rb antisite with the Rb-on-K antisite

The two sites are 4.03 Å apart in the perfect crystal. VASP printed this energy after each step of the relaxation, in eV, and then these last iterations.

```
   1 F= -.18811586E+04 E0= -.18811586E+04  d E =-.816783E-20
   1 F= -.18811144E+04 E0= -.18811144E+04  d E =-.188111E+04
   2 F= -.18812697E+04 E0= -.18812697E+04  d E =-.188127E+04
   3 F= -.18813007E+04 E0= -.18813007E+04  d E =-.188130E+04
   4 F= -.18813187E+04 E0= -.18813187E+04  d E =-.188132E+04
   5 F= -.18813230E+04 E0= -.18813230E+04  d E =-.188132E+04
   6 F= -.18813242E+04 E0= -.18813242E+04  d E =-.188132E+04
   7 F= -.18813248E+04 E0= -.18813248E+04  d E =-.188132E+04
   1 F= -.18813247E+04 E0= -.18813247E+04  d E =-.114335E-12

       N       E                     dE             d eps       ncg     rms          rms(c)
...
DAV:   2    -0.188134379910E+04    0.24586E-01   -0.18354E-01  1125   0.110E+00    0.708E-01
DAV:   3    -0.188132637258E+04    0.17427E-01   -0.31261E-02  1095   0.578E-01    0.328E-01
DAV:   4    -0.188132535209E+04    0.10205E-02   -0.42680E-02  1305   0.455E-01    0.248E-01
DAV:   5    -0.188132499538E+04    0.35670E-03   -0.66889E-03  1185   0.181E-01    0.255E-01
DAV:   6    -0.188132469642E+04    0.29897E-03   -0.38652E-03  1170   0.104E-01    0.113E-01
DAV:   7    -0.188132465542E+04    0.41000E-04   -0.30054E-04   525   0.592E-02
   1 F= -.18813247E+04 E0= -.18813247E+04  d E =-.114335E-12

  free  energy   TOTEN  =     -1881.32465542 eV
  energy  without entropy=    -1881.32465542  energy(sigma->0) =    -1881.32465542
```

With the other k-point the same atoms gave this.

```
   1 F= -.18814335E+04 E0= -.18814335E+04  d E =-.443831E-41
```

Among the native defects, the two relaxed states gave these values.

| State | E_defect − E_perfect (eV) | Far atoms' constant (V) | E_corr (eV) | E_f against the pure elements, at E_F = 0 (eV) |
|---|---|---|---|---|
| K-on-Rb antisite at 0 | 7.531 | 0.000 | 0.000 | −0.40 |
| Rb-on-K antisite at 0 | −7.496 | 0.000 | 0.000 | 0.43 |

The pair's cell lies −1881.3247 − (−1881.3709) = 0.046 eV from the perfect one, and its largest force ended at 0.044 eV/Å. The relaxation and the second sampling of k took 15 min of wall time on 60 CPU cores. Far apart the two are cheapest at charges 0 and 0, where they cost (7.531) + (0.000) + (−7.496) + (0.000) = 0.035 eV, counting each one's difference and its correction. Their binding energy is 0.035 − (0.046) = −0.01 ± 0.01 eV, where a positive value means that they attract. The error bar covers the k-points, the corrections and the three relaxations, and leaves out strain between images and the functional. An exchange adds and removes nothing, so the pair costs 0.05 eV under any conditions.

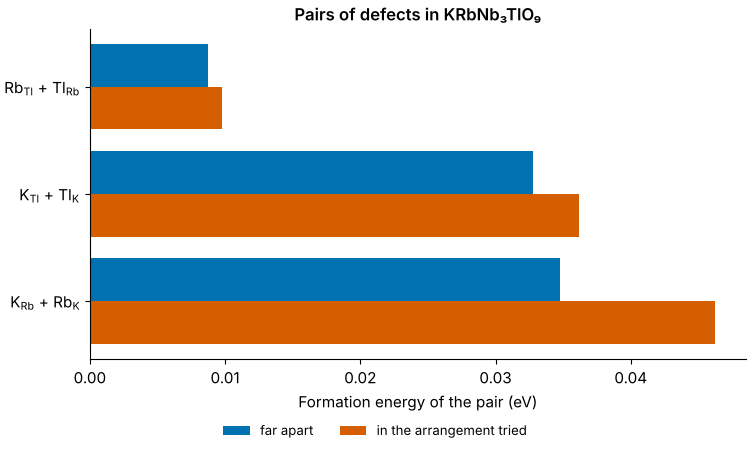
Each neutral pair's formation energy with its two defects far apart, and with the second on the nearest site of its kind to the first one's chosen site, which needn't be the closest pair in the crystal. The difference is their binding energy. A subscript is the site.

One arrangement of each pair was tried: the first defect on its chosen site, and the second on the nearest to that, which needn't be its own best. Another may bind more strongly.
